# X-ray absorption at the K edges: Y2Ti3Pb3H30, polymorph S15

The nominal charges in Y2Ti3Pb3H30 are Y +3, Ti +4, Pb +4 and H -1.

At a K edge an X-ray lifts a 1s electron into the empty states that have p character at the same atom. The edge's place follows the atom's charge, and its shape the neighbours' arrangement, so it is a fingerprint of the site that needs no long-range order. An electron-loss spectrum at small angles has the same shape.

The hole pulls those states down, so it is put in. For each absorbing site a supercell is converged in r²SCAN at a cutoff of 450 eV, with the atoms held and one electron taken from that atom's 1s shell. With that density held, many more bands are found on a mesh at least as fine, and VASP sums the dipole transitions into the imaginary permittivity ε₂. It prints that multiplied by the factor CH_AMPLIFICATION, and the cross-section is σ = ωε₂V/c, with V the supercell's volume.

A transition's energy is the cost of making the hole, plus the empty level's own energy, which in a metal is counted from the Fermi level. That holds a constant of the absorber's PAW file, so only differences between crystals have meaning. The absorbing atom can have a fuller PAW file than the others, with its hole or without, so one supercell's energy and count of electrons can differ from one absorbing element to the next. The holes are made on sites that are picked to differ in the ground state's core levels and in neighbours, and each stands for the sites that are most like it in both. Quadrupole transitions, spin–orbit coupling, vibrations, multiplets and the hole's lifetime are left out.

Polymorph S15 has the space group P1 and 38 atoms in its cell. Taken as metals: Y2Ti3Pb3H30, TiH2, Pb.

For reference, H2, TiH2, YH3 and Pb are relaxed in the same way and put through the same calculation. They made up the lowest mixture of competing phases at 0 K in the learned potential of the structure search. DFT may favour another mixture, so a sample that split could hold other phases, with other spectra.

## Y2Ti3Pb3H30, polymorph S15

Within 0.02 Å its space group is P1, and its cell of 38 atoms has these vectors in Å, which fix x, y and z: a₁ = (3.2922, -0.0136, 0.0090); a₂ = (0.0149, 3.3683, -0.0090); a₃ = (0.2984, 1.5594, 40.1826). Each atom's number in VASP's tables for this cell (a supercell has its own), its site and its fractional coordinates are:

```
  1 H1    0.31861 0.89564 0.45458
  2 H2    0.27772 0.86155 0.56222
  3 H3    0.80079 0.38660 0.49366
  4 H4    0.43219 0.81105 0.44042
  5 H5    0.87182 0.24403 0.61926
  6 H6    0.75907 0.35140 0.60576
  7 H7    0.36884 0.52675 0.04384
  8 H8    0.36786 0.54971 0.99126
  9 H9    0.36121 0.08396 0.91305
 10 H10   0.86388 0.10168 0.87169
 11 H11   0.36404 0.60249 0.87014
 12 H12   0.86958 0.61905 0.83272
 13 H13   0.85752 0.04964 0.99125
 14 H14   0.87471 0.02819 0.04061
 15 H15   0.35696 0.57068 0.94312
 16 H16   0.85942 0.07092 0.94274
 17 H17   0.93902 0.33184 0.40307
 18 H18   0.90926 0.28203 0.50755
 19 H19   0.36046 0.72758 0.66384
 20 H20   0.25148 0.81620 0.67806
 21 H21   0.25615 0.64053 0.78595
 22 H22   0.75588 0.28794 0.72018
 23 H23   0.39508 0.76728 0.54872
 24 H24   0.44302 0.86679 0.33616
 25 H25   0.87210 0.13345 0.79872
 26 H26   0.87304 0.00830 0.08816
 27 H27   0.48926 0.64310 0.78591
 28 H28   0.82106 0.21620 0.73706
 29 H29   0.35901 0.92185 0.35266
 30 H30   0.83879 0.41830 0.38799
 31 Ti1   0.37941 0.01709 0.06609
 32 Ti2   0.35772 0.06053 0.96620
 33 Ti3   0.86682 0.53890 0.01600
 34 Y1    0.36755 0.11816 0.83264
 35 Y2    0.85953 0.58644 0.90656
 36 Pb1   0.02394 0.49130 0.12726
 37 Pb2   0.95195 0.43111 0.26315
 38 Pb3   0.46358 0.95805 0.20156
```

| Site | Atoms in the cell | Neighbours (within 1.2 times either atom's nearest, as they are or scaled by covalent radii, with no atom but hydrogen between; a cation among anions lists only those) |
| --- | --- | --- |
| H1 | 1 | 1 H at 0.74 Å |
| H2 | 1 | 1 H at 0.74 Å |
| H3 | 1 | 1 H at 0.74 Å |
| H4 | 1 | 1 H at 0.74 Å |
| H5 | 1 | 1 H at 0.74 Å |
| H6 | 1 | 1 H at 0.74 Å |
| H7 | 1 | 4 Ti at 1.91–2.00 Å; 1 H at 2.11 Å |
| H8 | 1 | 4 Ti at 1.92–1.96 Å; 2 H at 1.94–2.11 Å |
| H9 | 1 | 8 H at 2.03–2.41 Å; 1 Ti at 2.14 Å; 4 Y at 2.36–2.38 Å |
| H10 | 1 | 4 Y at 2.19–2.28 Å; 8 H at 2.30–2.36 Å |
| H11 | 1 | 4 Y at 2.20–2.26 Å; 8 H at 2.23–2.41 Å |
| H12 | 1 | 8 H at 2.17–2.30 Å; 4 Y at 2.35–2.36 Å |
| H13 | 1 | 4 Ti at 1.92–1.96 Å; 2 H at 1.95–1.99 Å |
| H14 | 1 | 2 H at 1.91–1.99 Å; 4 Ti at 1.92–1.96 Å |
| H15 | 1 | 2 Ti at 1.92 Å; 3 H at 1.94–2.07 Å; 2 Y at 2.20–2.21 Å |
| H16 | 1 | 2 Ti at 1.89–1.90 Å; 3 H at 1.95–2.04 Å; 2 Y at 2.22 Å |
| H17 | 1 | 1 H at 0.74 Å |
| H18 | 1 | 1 H at 0.74 Å |
| H19 | 1 | 1 H at 0.74 Å |
| H20 | 1 | 1 H at 0.74 Å |
| H21 | 1 | 1 H at 0.77 Å; 3 H at 2.16–2.26 Å; 2 Y at 2.55–2.56 Å |
| H22 | 1 | 1 H at 0.75 Å |
| H23 | 1 | 1 H at 0.74 Å |
| H24 | 1 | 1 H at 0.75 Å; 4 Pb at 3.71–3.81 Å |
| H25 | 1 | 2 Y at 2.14 Å; 7 H at 2.16–2.49 Å |
| H26 | 1 | 2 Ti at 1.86–1.88 Å; 1 H at 1.91 Å; 2 Pb at 2.36 Å |
| H27 | 1 | 1 H at 0.77 Å; 3 H at 2.16–2.27 Å; 2 Y at 2.54–2.56 Å |
| H28 | 1 | 1 H at 0.75 Å; 1 H at 2.49 Å |
| H29 | 1 | 1 H at 0.75 Å |
| H30 | 1 | 1 H at 0.74 Å |
| Ti1 | 1 | 6 H at 1.86–1.96 Å |
| Ti2 | 1 | 9 H at 1.89–2.14 Å |
| Ti3 | 1 | 8 H at 1.92–2.00 Å |
| Y1 | 1 | 14 H at 2.14–2.56 Å |
| Y2 | 1 | 12 H at 2.19–2.38 Å |
| Pb1 | 1 | 2 H at 2.36 Å |
| Pb2 | 1 | 4 H at 3.71–3.81 Å |
| Pb3 | 1 | 12 Pb at 3.29–3.88 Å |

Its holes are made in a supercell of 190 atoms, in which a hole's images lie at least 7.4 Å away. It has no gap, so the electron stays in the cell, at the Fermi level.

A hole in Ti1's 1s shell, on a 4×4×1 mesh. The settings with the hole are below, and then the last cycles without it and with it.

```
ENCUT = 450
LREAL = Auto
NBANDS = 322
ISMEAR = 0
SIGMA = 0.1
NELECT = 473.0
METAGGA = R2SCAN
ICORELEVEL = 2
CLNT = 2
CLN = 1
CLL = 0
CLZ = 1

       N       E                     dE             d eps       ncg     rms          rms(c)
DAV:  33    -0.179773582983E+04    0.25036E-03   -0.19323E-04  6015   0.539E-02    0.355E-02
DAV:  34    -0.179773575508E+04    0.74751E-04   -0.29418E-04  5010   0.407E-02
   1 F= -.17977358E+04 E0= -.17976537E+04  d E =-.164080E+00
the core state eigenenergies are
 151-  1s  -4907.6772  2s   -544.8058  2p   -452.7113

       N       E                     dE             d eps       ncg     rms          rms(c)
DAV:  30    -0.190586379873E+04    0.47238E-03   -0.45450E-04  6900   0.615E-02    0.352E-02
DAV:  31    -0.190586374672E+04    0.52009E-04   -0.77089E-04  5415   0.449E-02
   1 F= -.19058637E+04 E0= -.19057860E+04  d E =-.155582E+00
```

The transitions use 1500 bands on a 5×5×1 mesh, and are amplified 900000 times. These are VASP's rows round the strongest, with the energy in eV on its own scale and ε₂ along xx, yy and zz, cut of the off-diagonal columns, which aren't used:

```
   4877.603617445872      0.078648258962      0.117077075626      0.056053397397
   4877.629303163882      0.079825214779      0.119262258425      0.059631283596
   4877.654988881894      0.068809956110      0.121262913325      0.062501608727
   4877.680674599904      0.055767480333      0.137514154611      0.062904843393
   4877.706360317915      0.054494537840      0.187859271207      0.063953383324
   4877.732046035925      0.067049035685      0.252534256878      0.067871148505
   4877.757731753935      0.079437450241      0.265224105689      0.072179934012
   4877.783417471946      0.077652718379      0.209474835961      0.073700745667
   4877.809103189957      0.065575301513      0.145559590926      0.070176214575
   4877.834788907967      0.055950183979      0.113243407276      0.061407527541
   4877.860474625978      0.057144043962      0.106730873833      0.053123769417
   4877.886160343988      0.069394353850      0.109125998039      0.052008944199
   4877.911846061999      0.082364447348      0.106938840559      0.056282052402
```

In the strongest row the mean of xx, yy and zz is 0.139, so before any further broadening σ = 4877.8 eV × (0.139/900000) × 2228 Å³/(ħc = 1973.3 eV Å) = 0.085 Mb, as 1 Å² is 100 Mb. The table's scale differs from the bands' by a constant, and on theirs that row is at 13.41 eV.

With the PAW file's arbitrary constant, the hole changes the energy by (-1905.786) − (-1797.654) = -108.132 eV, and the lowest empty level is at 1.509 eV, with the Fermi level at 1.486. So on the scale with that constant, which isn't the photon's energy, the transitions begin at -108.110 eV. This site stands for Ti1.

A hole in Ti2's 1s shell, on a 4×4×1 mesh. The settings with the hole are below, and then the last cycles without it and with it.

```
ENCUT = 450
LREAL = Auto
NBANDS = 322
ISMEAR = 0
SIGMA = 0.1
NELECT = 473.0
METAGGA = R2SCAN
ICORELEVEL = 2
CLNT = 2
CLN = 1
CLL = 0
CLZ = 1

       N       E                     dE             d eps       ncg     rms          rms(c)
DAV:  77    -0.179775014203E+04    0.12660E-02   -0.96740E-05  4335   0.442E-02    0.335E-01
DAV:  78    -0.179775027475E+04   -0.13272E-03   -0.24983E-04  4560   0.324E-02
   1 F= -.17977503E+04 E0= -.17976679E+04  d E =-.164756E+00
the core state eigenenergies are
 151-  1s  -4907.7593  2s   -544.9211  2p   -452.8243

       N       E                     dE             d eps       ncg     rms          rms(c)
DAV:  32    -0.190571182727E+04    0.46787E-03   -0.36581E-04  5790   0.395E-02    0.805E-02
DAV:  33    -0.190571163874E+04    0.18853E-03   -0.25793E-04  5085   0.293E-02
   1 F= -.19057116E+04 E0= -.19056398E+04  d E =-.143600E+00
```

The transitions use 1500 bands on a 5×5×1 mesh, and are amplified 900000 times. These are VASP's rows round the strongest, with the energy in eV on its own scale and ε₂ along xx, yy and zz, cut of the off-diagonal columns, which aren't used:

```
   4877.320447191203      0.119526411517      0.083039786592      0.112639055048
   4877.346151385342      0.128136552018      0.073339395027      0.100278144790
   4877.371855579480      0.128845884024      0.077255145974      0.092550392133
   4877.397559773620      0.122912104620      0.107953223637      0.093462185890
   4877.423263967758      0.113193120509      0.166335798039      0.097369413524
   4877.448968161897      0.103085931032      0.235104858973      0.101932439205
   4877.474672356036      0.095030431481      0.267136164787      0.109068138624
   4877.500376550174      0.087266616011      0.228850488804      0.117150045722
   4877.526080744314      0.076848422752      0.157838794920      0.126523004579
   4877.551784938452      0.067681622773      0.110073461371      0.136727130411
   4877.577489132591      0.069067342694      0.094743279992      0.143466251730
   4877.603193326730      0.082037180633      0.093190347286      0.141789802875
   4877.628897520868      0.094429322073      0.089940825206      0.129325873521
```

In the strongest row the mean of xx, yy and zz is 0.157, so before any further broadening σ = 4877.5 eV × (0.157/900000) × 2228 Å³/(ħc = 1973.3 eV Å) = 0.0961 Mb, as 1 Å² is 100 Mb. The table's scale differs from the bands' by a constant, and on theirs that row is at 13.13 eV.

With the PAW file's arbitrary constant, the hole changes the energy by (-1905.640) − (-1797.668) = -107.972 eV, and the lowest empty level is at 1.538 eV, with the Fermi level at 1.518. So on the scale with that constant, which isn't the photon's energy, the transitions begin at -107.952 eV. This site stands for Ti2.

A hole in Ti3's 1s shell, on a 4×4×1 mesh. The settings with the hole are below, and then the last cycles without it and with it.

```
ENCUT = 450
LREAL = Auto
NBANDS = 322
ISMEAR = 0
SIGMA = 0.1
NELECT = 473.0
METAGGA = R2SCAN
ICORELEVEL = 2
CLNT = 2
CLN = 1
CLL = 0
CLZ = 1

       N       E                     dE             d eps       ncg     rms          rms(c)
DAV:  81    -0.179774071293E+04    0.57666E-04   -0.25992E-03  6765   0.915E-02    0.135E-01
DAV:  82    -0.179774081628E+04   -0.10335E-03   -0.11884E-03  4980   0.574E-02
   1 F= -.17977408E+04 E0= -.17976584E+04  d E =-.164733E+00
the core state eigenenergies are
 151-  1s  -4907.4456  2s   -544.5906  2p   -452.4950

       N       E                     dE             d eps       ncg     rms          rms(c)
DAV:  25    -0.190601501258E+04    0.10497E-02   -0.58995E-03  6690   0.882E-02    0.116E-01
DAV:  26    -0.190601517082E+04   -0.15823E-03   -0.64842E-04  5205   0.347E-02
   1 F= -.19060152E+04 E0= -.19059453E+04  d E =-.139685E+00
```

The transitions use 1500 bands on a 5×5×1 mesh, and are amplified 900000 times. These are VASP's rows round the strongest, with the energy in eV on its own scale and ε₂ along xx, yy and zz, cut of the off-diagonal columns, which aren't used:

```
   4878.668031834225      0.138140609309      0.141386772357      0.087028844374
   4878.693719449520      0.134724676138      0.124046603128      0.093894574775
   4878.719407064816      0.142263302532      0.123952112519      0.105857307355
   4878.745094680111      0.169074754918      0.148285812377      0.118295958587
   4878.770782295406      0.217762766942      0.173782219504      0.137073170645
   4878.796469910701      0.270678570798      0.177852610413      0.171486486424
   4878.822157525997      0.277723182313      0.156503850353      0.208812731930
   4878.847845141292      0.220506927127      0.123473637483      0.219964346167
   4878.873532756587      0.153086361155      0.108803437691      0.194654274545
   4878.899220371883      0.128474543275      0.129963010303      0.159832370569
   4878.924907987178      0.142397766436      0.171290639888      0.144068417953
   4878.950595602473      0.158654322994      0.196025529782      0.139861023047
   4878.976283217768      0.148560306101      0.177871118265      0.124379007162
```

In the strongest row the mean of xx, yy and zz is 0.214, so before any further broadening σ = 4878.8 eV × (0.214/900000) × 2228 Å³/(ħc = 1973.3 eV Å) = 0.131 Mb, as 1 Å² is 100 Mb. The table's scale differs from the bands' by a constant, and on theirs that row is at 14.47 eV.

With the PAW file's arbitrary constant, the hole changes the energy by (-1905.945) − (-1797.658) = -108.287 eV, and the lowest empty level is at 1.613 eV, with the Fermi level at 1.598. So on the scale with that constant, which isn't the photon's energy, the transitions begin at -108.272 eV. This site stands for Ti3.

A hole in Y1's 1s shell, on a 4×4×1 mesh. The settings with the hole are below, and then the last cycles without it and with it.

```
ENCUT = 450
LREAL = Auto
NBANDS = 321
ISMEAR = 0
SIGMA = 0.1
METAGGA = R2SCAN
ICORELEVEL = 2
CLNT = 3
CLN = 1
CLL = 0
CLZ = 1
NELECT = 471.0

       N       E                     dE             d eps       ncg     rms          rms(c)
DAV:  40    -0.179552115815E+04    0.45988E-03   -0.13401E-04  4680   0.126E-02    0.870E-01
DAV:  41    -0.179552115288E+04    0.52706E-05   -0.14405E-05  3915   0.475E-03
   1 F= -.17955212E+04 E0= -.17954401E+04  d E =-.162133E+00
the core state eigenenergies are
 166-  1s -16947.5050  2s  -2336.4759  2p  -2084.6066  3s   -377.0889  3p   -294.0947
       3d   -157.0715

       N       E                     dE             d eps       ncg     rms          rms(c)
DAV:  32    -0.154979208380E+04    0.59447E-03   -0.99211E-04  7140   0.685E-02    0.796E-02
DAV:  33    -0.154979200139E+04    0.82407E-04   -0.11914E-03  6480   0.445E-02
   1 F= -.15497920E+04 E0= -.15497033E+04  d E =-.177304E+00
```

The transitions use 1500 bands on a 5×5×1 mesh, and are amplified 1e+07 times. These are VASP's rows round the strongest, with the energy in eV on its own scale and ε₂ along xx, yy and zz, cut of the off-diagonal columns, which aren't used:

```
  16876.241402017466      0.135020954263      0.109879012956      0.068786795778
  16876.266353416333      0.139866088895      0.120553921433      0.068383890453
  16876.291304815200      0.145571814716      0.129150896039      0.063027001349
  16876.316256214068      0.146315697520      0.133626259589      0.057150859464
  16876.341207612935      0.142260888743      0.139411651721      0.056333353008
  16876.366159011803      0.144783686951      0.144349260575      0.059962731903
  16876.391110410670      0.152374080522      0.135801282001      0.062608814494
  16876.416061809541      0.149695360684      0.113476721162      0.060013695520
  16876.441013208409      0.133262825152      0.093623478249      0.052910356889
  16876.465964607276      0.117301346052      0.089676485708      0.047013342714
  16876.490916006143      0.114771937798      0.099959225385      0.049424344440
  16876.515867405011      0.122150976199      0.109259643955      0.059236110407
  16876.540818803878      0.128022152837      0.103583848930      0.066649233052
```

In the strongest row the mean of xx, yy and zz is 0.117, so before any further broadening σ = 16876.4 eV × (0.117/1e+07) × 2228 Å³/(ħc = 1973.3 eV Å) = 0.0223 Mb, as 1 Å² is 100 Mb. The table's scale differs from the bands' by a constant, and on theirs that row is at 13.11 eV.

With the PAW file's arbitrary constant, the hole changes the energy by (-1549.703) − (-1795.440) = 245.737 eV, and the lowest empty level is at 1.411 eV, with the Fermi level at 1.390. So on the scale with that constant, which isn't the photon's energy, the transitions begin at 245.758 eV. This site stands for Y1.

A hole in Y2's 1s shell, on a 4×4×1 mesh. The settings with the hole are below, and then the last cycles without it and with it.

```
ENCUT = 450
LREAL = Auto
NBANDS = 321
ISMEAR = 0
SIGMA = 0.1
METAGGA = R2SCAN
ICORELEVEL = 2
CLNT = 3
CLN = 1
CLL = 0
CLZ = 1
NELECT = 471.0

       N       E                     dE             d eps       ncg     rms          rms(c)
DAV:  55    -0.179548702623E+04    0.23754E-03   -0.48411E-04  6180   0.511E-02    0.180E-01
DAV:  56    -0.179548693333E+04    0.92903E-04   -0.39268E-04  5445   0.351E-02
   1 F= -.17954869E+04 E0= -.17954046E+04  d E =-.164569E+00
the core state eigenenergies are
 166-  1s -16946.8803  2s  -2335.8669  2p  -2083.9951  3s   -376.5136  3p   -293.5199
       3d   -156.4962

       N       E                     dE             d eps       ncg     rms          rms(c)
DAV:  28    -0.155016697010E+04   -0.19020E-03   -0.22910E-03  4995   0.485E-02    0.593E-02
DAV:  29    -0.155016697372E+04   -0.36212E-05   -0.46134E-05  4110   0.188E-02
   1 F= -.15501670E+04 E0= -.15500814E+04  d E =-.171089E+00
```

The transitions use 1500 bands on a 5×5×1 mesh, and are amplified 1e+07 times. These are VASP's rows round the strongest, with the energy in eV on its own scale and ε₂ along xx, yy and zz, cut of the off-diagonal columns, which aren't used:

```
  16875.851250791940      0.160500935077      0.129747411972      0.058210737163
  16875.876199392700      0.167088653182      0.128043206468      0.060885528176
  16875.901147993460      0.176072880828      0.137251299646      0.061796127348
  16875.926096594219      0.197931973890      0.139335309372      0.060003826893
  16875.951045194979      0.234165916324      0.135305753645      0.061297198329
  16875.975993795735      0.257511943976      0.141113982396      0.068702021629
  16876.000942396495      0.241402107274      0.152130372034      0.078494275470
  16876.025890997254      0.196599440153      0.149159232107      0.081408720174
  16876.050839598014      0.153786976440      0.129224899695      0.074404344790
  16876.075788198770      0.126821910599      0.106900446344      0.067008410122
  16876.100736799530      0.110010863461      0.093412958535      0.065614579527
  16876.125685400290      0.099506137006      0.085834543574      0.067752109625
  16876.150634001049      0.095261131688      0.078413128696      0.071116957008
```

In the strongest row the mean of xx, yy and zz is 0.157, so before any further broadening σ = 16876.0 eV × (0.157/1e+07) × 2228 Å³/(ħc = 1973.3 eV Å) = 0.03 Mb, as 1 Å² is 100 Mb. The table's scale differs from the bands' by a constant, and on theirs that row is at 12.72 eV.

With the PAW file's arbitrary constant, the hole changes the energy by (-1550.081) − (-1795.405) = 245.323 eV, and the lowest empty level is at 1.450 eV, with the Fermi level at 1.430. So on the scale with that constant, which isn't the photon's energy, the transitions begin at 245.343 eV. This site stands for Y2.

## H2, a competing phase

It has no runs with a core hole.

## TiH2, a competing phase

Within 0.02 Å its space group is Fm-3m, and its cell of 3 atoms has these vectors in Å, which fix x, y and z: a₁ = (0.0000, 2.1968, 2.1968); a₂ = (2.1968, 0.0000, 2.1968); a₃ = (2.1968, 2.1968, 0.0000). Each atom's number in VASP's tables for this cell (a supercell has its own), its site and its fractional coordinates are:

```
  1 H1    0.75000 0.75000 0.75000
  2 H1    0.25000 0.25000 0.25000
  3 Ti1   0.50000 0.50000 0.50000
```

| Site | Atoms in the cell | Neighbours (within 1.2 times either atom's nearest, as they are or scaled by covalent radii, with no atom but hydrogen between; a cation among anions lists only those) |
| --- | --- | --- |
| H1 | 2 | 4 Ti at 1.90 Å; 6 H at 2.20 Å |
| Ti1 | 1 | 8 H at 1.90 Å |

Its holes are made in a supercell of 81 atoms, in which a hole's images lie at least 9.3 Å away. It has no gap, so the electron stays in the cell, at the Fermi level.

A hole in Ti1's 1s shell, on a 4×4×4 mesh. The settings with the hole are below, and then the last cycles without it and with it.

```
ENCUT = 450
LREAL = Auto
NBANDS = 200
ISMEAR = 0
SIGMA = 0.1
NELECT = 327.0
METAGGA = R2SCAN
ICORELEVEL = 2
CLNT = 2
CLN = 1
CLL = 0
CLZ = 1

       N       E                     dE             d eps       ncg     rms          rms(c)
DAV:  11    -0.581000025874E+03    0.34697E-03   -0.33366E-03  7491   0.332E-01    0.731E-02
DAV:  12    -0.581000003787E+03    0.22087E-04   -0.53787E-04  5799   0.136E-01
   1 F= -.58100000E+03 E0= -.58086771E+03  d E =-.264589E+00
the core state eigenenergies are
  55-  1s  -4902.8535  2s   -540.0467  2p   -447.9467

       N       E                     dE             d eps       ncg     rms          rms(c)
DAV:  17    -0.689202378662E+03    0.44417E-03   -0.34059E-04  5169   0.107E-01    0.169E-01
DAV:  18    -0.689202368749E+03    0.99136E-05   -0.25163E-04  5241   0.526E-02
   1 F= -.68920237E+03 E0= -.68907368E+03  d E =-.257369E+00
```

The transitions use 540 bands on a 5×5×5 mesh, and are amplified 900000 times. These are VASP's rows round the strongest, with the energy in eV on its own scale and ε₂ along xx, yy and zz, cut of the off-diagonal columns, which aren't used:

```
   4884.219252483902      0.347579519020      0.347579519020      0.347579519020
   4884.244792515843      0.368674437655      0.368674437655      0.368674437655
   4884.270332547785      0.416860649250      0.416860649250      0.416860649250
   4884.295872579727      0.535368042292      0.535368042292      0.535368042292
   4884.321412611669      0.718286869231      0.718286869231      0.718286869231
   4884.346952643611      0.883862858028      0.883862858028      0.883862858028
   4884.372492675553      0.951737096876      0.951737096876      0.951737096876
   4884.398032707494      0.887508183227      0.887508183227      0.887508183227
   4884.423572739436      0.727414440765      0.727414440765      0.727414440765
   4884.449112771378      0.570926591798      0.570926591798      0.570926591798
   4884.474652803320      0.482721644490      0.482721644490      0.482721644490
   4884.500192835262      0.466608352441      0.466608352441      0.466608352441
   4884.525732867204      0.498868689539      0.498868689539      0.498868689539
```

In the strongest row the mean of xx, yy and zz is 0.952, so before any further broadening σ = 4884.4 eV × (0.952/900000) × 573 Å³/(ħc = 1973.3 eV Å) = 0.15 Mb, as 1 Å² is 100 Mb. The table's scale differs from the bands' by a constant, and on theirs that row is at 20.02 eV.

With the PAW file's arbitrary constant, the hole changes the energy by (-689.074) − (-580.868) = -108.206 eV, and the lowest empty level is at 6.114 eV, with the Fermi level at 6.110. So on the scale with that constant, which isn't the photon's energy, the transitions begin at -108.203 eV. This site stands for Ti1.

## YH3, a competing phase

Within 0.02 Å its space group is P63cm, and its cell of 24 atoms has these vectors in Å, which fix x, y and z: a₁ = (6.3138, 0.0000, 0.0000); a₂ = (-3.1569, 5.4679, 0.0000); a₃ = (0.0000, 0.0000, 6.6003). Each atom's number in VASP's tables for this cell (a supercell has its own), its site and its fractional coordinates are:

```
  1 H1    0.30017 0.30017 0.59038
  2 H1    0.69983 0.00000 0.59038
  3 H1    0.00000 0.69983 0.59038
  4 H1    0.69983 0.69983 0.09038
  5 H1    0.30017 0.00000 0.09038
  6 H1    0.00000 0.30017 0.09038
  7 H2    0.35739 0.35738 0.90960
  8 H2    0.64262 0.00000 0.90960
  9 H2    0.00000 0.64261 0.90960
 10 H2    0.64262 0.64261 0.40960
 11 H2    0.35739 0.00000 0.40960
 12 H2    0.00000 0.35738 0.40960
 13 H3    0.00000 0.00000 0.81676
 14 H3    0.00000 0.00000 0.31676
 15 H4    0.33333 0.66667 0.70484
 16 H4    0.66667 0.33333 0.70484
 17 H4    0.66667 0.33333 0.20484
 18 H4    0.33333 0.66667 0.20484
 19 Y1    0.67075 0.67075 0.75054
 20 Y1    0.32925 0.00000 0.75054
 21 Y1    0.00000 0.32925 0.75054
 22 Y1    0.32925 0.32925 0.25054
 23 Y1    0.67075 0.00000 0.25054
 24 Y1    0.00000 0.67075 0.25054
```

| Site | Atoms in the cell | Neighbours (within 1.2 times either atom's nearest, as they are or scaled by covalent radii, with no atom but hydrogen between; a cation among anions lists only those) |
| --- | --- | --- |
| H1 | 6 | 7 H at 2.14–2.47 Å; 4 Y at 2.25–2.57 Å |
| H2 | 6 | 7 H at 2.14–2.47 Å; 4 Y at 2.24–2.41 Å |
| H3 | 2 | 3 Y at 2.12 Å; 6 H at 2.34–2.41 Å |
| H4 | 4 | 3 Y at 2.14 Å; 6 H at 2.34–2.44 Å |
| Y1 | 6 | 11 H at 2.12–2.57 Å |

Its holes are made in a supercell of 72 atoms, in which a hole's images lie at least 9.1 Å away. The electron leaves the cell, whose charge a uniform background cancels.

A hole in Y1's 1s shell, on a 3×3×3 mesh. The hole pulls an empty level down to the valence top or below it, and the gap, which is negative if an empty level of one spin lies under a filled one of the other, goes from 0.13 to 0.02 eV. Electrons flow into that level, and the charge may spread. The settings with the hole are below, and then the last cycles without it and with it.

```
ENCUT = 450
LREAL = Auto
NBANDS = 137
ISMEAR = 0
SIGMA = 0.03
METAGGA = R2SCAN
ICORELEVEL = 2
CLNT = 2
CLN = 1
CLL = 0
CLZ = 1
NELECT = 252.0

       N       E                     dE             d eps       ncg     rms          rms(c)
DAV:   5    -0.603622811213E+03   -0.70901E-04   -0.10719E-03  3183   0.840E-02    0.738E-02
DAV:   6    -0.603622840164E+03   -0.28950E-04   -0.35424E-05  1656   0.217E-02
   1 F= -.60362284E+03 E0= -.60362284E+03  d E =-.908487E-05
the core state eigenenergies are
  55-  1s -16944.8171  2s  -2333.8098  2p  -2081.9393  3s   -374.4162  3p   -291.4222
       3d   -154.4009

       N       E                     dE             d eps       ncg     rms          rms(c)
DAV:   9    -0.361096167459E+03    0.16260E-03   -0.11288E-03  3360   0.778E-02    0.461E-01
DAV:  10    -0.361096209830E+03   -0.42372E-04   -0.19663E-04  2464   0.403E-02
   1 F= -.36109621E+03 E0= -.36109562E+03  d E =-.117228E-02
```

The transitions use 512 bands on a 3×3×3 mesh, and are amplified 1e+07 times. These are VASP's rows round the strongest, with the energy in eV on its own scale and ε₂ along xx, yy and zz, cut of the off-diagonal columns, which aren't used:

```
  16875.803813284998      0.211648461709      0.175890723802      0.299485053149
  16875.828727529140      0.246249575961      0.211727050005      0.222949981092
  16875.853641773287      0.282418655092      0.285895418658      0.223216004545
  16875.878556017433      0.333855014008      0.385573784677      0.300548376710
  16875.903470261575      0.391519158491      0.488487869377      0.406997069746
  16875.928384505722      0.453904323955      0.575219325817      0.468106550321
  16875.953298749868      0.549768768289      0.616799815483      0.446309877049
  16875.978212994014      0.646829775228      0.585195551653      0.374886198705
  16876.003127238157      0.634030037786      0.497957833745      0.319602635535
  16876.028041482303      0.494189009561      0.411123843082      0.303708702281
  16876.052955726449      0.339089522409      0.341442228189      0.278318223044
  16876.077869970592      0.243674706402      0.262951450785      0.217611593627
  16876.102784214738      0.211435346026      0.191765209134      0.172194903448
```

In the strongest row the mean of xx, yy and zz is 0.538, so before any further broadening σ = 16876.0 eV × (0.538/1e+07) × 684 Å³/(ħc = 1973.3 eV Å) = 0.0314 Mb, as 1 Å² is 100 Mb. The table's scale differs from the bands' by a constant, and on theirs that row is at 12.67 eV.

With the PAW file's arbitrary constant, the hole changes the energy by (-361.096) − (-603.623) = 242.527 eV, and the lowest empty level is at 2.693 eV. So on the scale with that constant, which isn't the photon's energy, the transitions begin at 245.220 eV. This site stands for Y1.

## Pb, a competing phase

Within 0.02 Å its space group is Fm-3m, and its cell of 1 atom has these vectors in Å, which fix x, y and z: a₁ = (0.0000, 2.4837, 2.4837); a₂ = (2.4837, 0.0000, 2.4837); a₃ = (2.4837, 2.4837, 0.0000). Each atom's number in VASP's tables for this cell (a supercell has its own), its site and its fractional coordinates are:

```
  1 Pb1   0.50000 0.50000 0.50000
```

| Site | Atoms in the cell | Neighbours (within 1.2 times either atom's nearest, as they are or scaled by covalent radii, with no atom but hydrogen between; a cation among anions lists only those) |
| --- | --- | --- |
| Pb1 | 1 | 12 Pb at 3.51 Å |

Its holes are made in a supercell of 27 atoms, in which a hole's images lie at least 10.5 Å away. It has no gap, so the electron stays in the cell, at the Fermi level.

## The spectra

Each is the mean over directions and sites, broadened by a Gaussian of 0.7 eV and a Lorentzian of 0.4 eV. Energies are counted from where the reference's curve first reaches half its greatest height. Two crystals' maxima need not be the same features. So the reference's whole curve is moved, in steps of 0.01 eV up to 4 either way, and scaled, until it fits the other best by least squares, leaving out the last 4 eV. The misfit is the root mean square of what is left, as a share of the curve's own, and the shift is given only where that is under 15%. Transitions are kept up to 20 eV above the lowest empty level, or until bands run out, so an edge with weak low states ends soon after its main peak. A charged cell's images would raise a tightly bound final state by their energy and lower a free one by as much, so they aren't corrected for. The error bar is the largest of the difference between two crystals' image energies, the fit's own uncertainty, taken as half the range of shifts whose misfit is within a tenth of the best, and the spectra's step of 0.05 eV. Pb's edge in Y2Ti3Pb3H30 wasn't calculated. A hole on Y closes or all but closes the gap in YH3, so its charge may spread there. The transitions of Ti and Y were kept only up to 20 eV above the lowest empty level. In other compounds a longer range often showed a further peak of a transition metal beyond such a curve's end, at times the highest, and could change its zero, misfit and shift. So those hold here only for the range that is drawn.

### Ti

The curves' zero, the half height of TiH2's, lies at -100.31 eV on the scale with the file's constant. The cross-sections are in Mb per atom.

| Energy (eV) | Y2Ti3Pb3H30 (S15) | TiH2 |
| --- | --- | --- |
| -10.95 | 0.0000871 | 0 |
| -10.70 | 0.000105 | 0.0000895 |
| -10.45 | 0.000126 | 0.00011 |
| -10.20 | 0.000152 | 0.000133 |
| -9.95 | 0.000186 | 0.000161 |
| -9.70 | 0.000227 | 0.000191 |
| -9.45 | 0.000281 | 0.000233 |
| -9.20 | 0.000358 | 0.000295 |
| -8.95 | 0.000478 | 0.000386 |
| -8.70 | 0.000697 | 0.000546 |
| -8.45 | 0.00114 | 0.000852 |
| -8.20 | 0.00199 | 0.00144 |
| -7.95 | 0.00324 | 0.00238 |
| -7.70 | 0.00458 | 0.00363 |
| -7.45 | 0.00572 | 0.00505 |
| -7.20 | 0.00669 | 0.00646 |
| -6.95 | 0.00757 | 0.00762 |
| -6.70 | 0.00833 | 0.00833 |
| -6.45 | 0.00901 | 0.00854 |
| -6.20 | 0.00972 | 0.00836 |
| -5.95 | 0.0105 | 0.00799 |
| -5.70 | 0.0111 | 0.0079 |
| -5.45 | 0.0116 | 0.00872 |
| -5.20 | 0.0119 | 0.0105 |
| -4.95 | 0.0125 | 0.0123 |
| -4.70 | 0.0133 | 0.0132 |
| -4.45 | 0.0142 | 0.0129 |
| -4.20 | 0.0151 | 0.0119 |
| -3.95 | 0.0155 | 0.0111 |
| -3.70 | 0.0158 | 0.0115 |
| -3.45 | 0.0163 | 0.0133 |
| -3.20 | 0.0171 | 0.0156 |
| -2.95 | 0.0179 | 0.0174 |
| -2.70 | 0.0184 | 0.0183 |
| -2.45 | 0.0186 | 0.0182 |
| -2.20 | 0.0189 | 0.0173 |
| -1.95 | 0.0195 | 0.016 |
| -1.70 | 0.0207 | 0.0142 |
| -1.45 | 0.0228 | 0.0125 |
| -1.20 | 0.0258 | 0.0119 |
| -0.95 | 0.0296 | 0.0133 |
| -0.70 | 0.0341 | 0.0169 |
| -0.45 | 0.0385 | 0.0228 |
| -0.20 | 0.0419 | 0.0313 |
| +0.05 | 0.0438 | 0.0419 |
| +0.30 | 0.0447 | 0.0518 |
| +0.55 | 0.0447 | 0.0571 |
| +0.80 | 0.0436 | 0.0566 |
| +1.05 | 0.0421 | 0.0523 |
| +1.30 | 0.0412 | 0.048 |
| +1.55 | 0.0415 | 0.0456 |
| +1.80 | 0.0427 | 0.044 |
| +2.05 | 0.0441 | 0.0418 |
| +2.30 | 0.0456 | 0.0404 |
| +2.55 | 0.0475 | 0.0417 |
| +2.80 | 0.0499 | 0.0449 |
| +3.05 | 0.0527 | 0.0472 |
| +3.30 | 0.0556 | 0.048 |
| +3.55 | 0.0579 | 0.0498 |
| +3.80 | 0.0595 | 0.0539 |
| +4.05 | 0.0606 | 0.0581 |
| +4.30 | 0.0615 | 0.0605 |
| +4.55 | 0.0622 | 0.063 |
| +4.80 | 0.0625 | 0.0676 |
| +5.05 | 0.0624 | 0.073 |
| +5.30 | 0.0618 | 0.0761 |
| +5.55 | 0.0602 | 0.0761 |
| +5.80 | 0.0581 | 0.0748 |
| +6.05 | 0.0562 | 0.0716 |
| +6.30 | 0.0552 | 0.0647 |
| +6.55 | 0.0548 | 0.056 |
| +6.80 | 0.0544 | 0.0503 |
| +7.05 | 0.0535 | 0.0485 |
| +7.30 | 0.0519 | 0.0487 |
| +7.55 | 0.0501 | 0.0501 |
| +7.80 | 0.0483 | 0.0525 |
| +8.05 | 0.0466 | 0.0542 |
| +8.30 | 0.0452 | 0.0536 |
| +8.55 | 0.0442 | 0.052 |
| +8.80 | 0.0434 | 0.0517 |
| +9.05 | 0.0425 | 0.0534 |
| +9.30 | 0.041 | 0.0556 |
| +9.55 | 0.0392 | 0.0553 |
| +9.80 | 0.0376 | 0.0515 |
| +10.05 | 0.0365 | 0.046 |
| +10.30 | 0.0361 | 0.0406 |
| +10.55 | 0.0362 | 0.0347 |
| +10.80 | 0.0364 | 0.0288 |

### Y

The curves' zero, the half height of YH3's, lies at 252.95 eV on the scale with the file's constant. The cross-sections are in Mb per atom.

| Energy (eV) | Y2Ti3Pb3H30 (S15) | YH3 |
| --- | --- | --- |
| -10.75 | 0.0000206 | 0 |
| -10.50 | 0.000025 | 0 |
| -10.25 | 0.0000305 | 0 |
| -10.00 | 0.0000373 | 0 |
| -9.75 | 0.000045 | 0.0000175 |
| -9.50 | 0.0000543 | 0.0000223 |
| -9.25 | 0.0000658 | 0.0000293 |
| -9.00 | 0.0000803 | 0.0000397 |
| -8.75 | 0.0000998 | 0.000053 |
| -8.50 | 0.000128 | 0.0000661 |
| -8.25 | 0.000173 | 0.0000788 |
| -8.00 | 0.000254 | 0.0000973 |
| -7.75 | 0.000398 | 0.000132 |
| -7.50 | 0.000635 | 0.000189 |
| -7.25 | 0.000975 | 0.000263 |
| -7.00 | 0.00141 | 0.000339 |
| -6.75 | 0.00192 | 0.000407 |
| -6.50 | 0.00243 | 0.000477 |
| -6.25 | 0.00284 | 0.000572 |
| -6.00 | 0.00316 | 0.000723 |
| -5.75 | 0.0034 | 0.000955 |
| -5.50 | 0.00356 | 0.0013 |
| -5.25 | 0.00366 | 0.00173 |
| -5.00 | 0.0038 | 0.00217 |
| -4.75 | 0.00409 | 0.00259 |
| -4.50 | 0.00449 | 0.00299 |
| -4.25 | 0.00484 | 0.00335 |
| -4.00 | 0.00503 | 0.00352 |
| -3.75 | 0.00512 | 0.00352 |
| -3.50 | 0.00526 | 0.00354 |
| -3.25 | 0.00548 | 0.00368 |
| -3.00 | 0.00571 | 0.0039 |
| -2.75 | 0.00586 | 0.00419 |
| -2.50 | 0.00575 | 0.00456 |
| -2.25 | 0.00545 | 0.00497 |
| -2.00 | 0.00512 | 0.00533 |
| -1.75 | 0.00486 | 0.00563 |
| -1.50 | 0.00475 | 0.0059 |
| -1.25 | 0.00478 | 0.0062 |
| -1.00 | 0.00494 | 0.00655 |
| -0.75 | 0.00522 | 0.00688 |
| -0.50 | 0.00561 | 0.00718 |
| -0.25 | 0.00609 | 0.0075 |
| +0.00 | 0.00655 | 0.00786 |
| +0.25 | 0.00689 | 0.00835 |
| +0.50 | 0.00714 | 0.00908 |
| +0.75 | 0.00746 | 0.0102 |
| +1.00 | 0.00798 | 0.0117 |
| +1.25 | 0.00877 | 0.0133 |
| +1.50 | 0.00981 | 0.0144 |
| +1.75 | 0.011 | 0.0152 |
| +2.00 | 0.0122 | 0.0156 |
| +2.25 | 0.0134 | 0.0151 |
| +2.50 | 0.0145 | 0.0139 |
| +2.75 | 0.0154 | 0.013 |
| +3.00 | 0.0162 | 0.013 |
| +3.25 | 0.0169 | 0.0137 |
| +3.50 | 0.0175 | 0.0148 |
| +3.75 | 0.0178 | 0.0153 |
| +4.00 | 0.0177 | 0.0151 |
| +4.25 | 0.0173 | 0.0147 |
| +4.50 | 0.0169 | 0.0145 |
| +4.75 | 0.0163 | 0.0144 |
| +5.00 | 0.0156 | 0.0142 |
| +5.25 | 0.0148 | 0.0139 |
| +5.50 | 0.0139 | 0.0134 |
| +5.75 | 0.0129 | 0.0124 |
| +6.00 | 0.0119 | 0.011 |
| +6.25 | 0.011 | 0.00982 |
| +6.50 | 0.0105 | 0.00894 |
| +6.75 | 0.0103 | 0.00806 |
| +7.00 | 0.0101 | 0.00724 |
| +7.25 | 0.00994 | 0.00693 |
| +7.50 | 0.0098 | 0.00734 |
| +7.75 | 0.00964 | 0.00797 |
| +8.00 | 0.00939 | 0.00824 |
| +8.25 | 0.00906 | 0.00811 |
| +8.50 | 0.00868 | 0.00791 |
| +8.75 | 0.00833 | 0.00782 |
| +9.00 | 0.00812 | 0.00769 |
| +9.25 | 0.0081 | 0.00749 |
| +9.50 | 0.00817 | 0.00739 |
| +9.75 | 0.00823 | 0.00756 |
| +10.00 | 0.00832 | 0.008 |
| +10.25 | 0.00853 | 0.00853 |
| +10.50 | 0.00879 | 0.00894 |
| +10.75 | 0.00896 | 0.00909 |
| +11.00 | 0.00899 | 0.00899 |
| +11.25 | 0.00885 |  |

| Element | Phase | Fitted shift (eV) | The fit's uncertainty (eV) | Difference of image energies (eV) |
| --- | --- | --- | --- | --- |
| Ti | Y2Ti3Pb3H30 (S15) | -0.68 | 0.28 | none |

| Element | Phase | Reference | Up to five most prominent maxima, in eV (height in Mb) | Misfit to the reference (%) | Shift that aligns them (eV) |
| --- | --- | --- | --- | --- | --- |
| Ti | Y2Ti3Pb3H30 (S15) | TiH2 | +0.4 (0.0448), +4.9 (0.0625) | 12.5 | -0.68 ± 0.28 |
| Ti | TiH2 | TiH2 | -2.6 (0.0184), +0.7 (0.0576), +5.4 (0.0764), +8.1 (0.0543), +9.4 (0.0559) | the reference |  |
| Y | Y2Ti3Pb3H30 (S15) | YH3 | -2.7 (0.00586), +3.8 (0.0178) | 18.9 | shapes differ |
| Y | YH3 | YH3 | +2.0 (0.0156), +3.8 (0.0153), +8.0 (0.00824) | the reference |  |

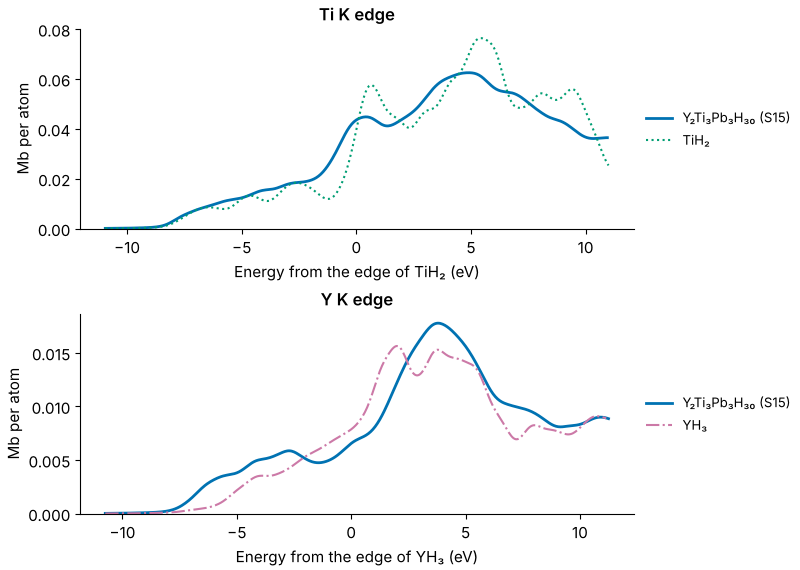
The K edges of a powder of Y2Ti3Pb3H30 (S15) and of its competing phases, with a whole core hole, in r²SCAN. Lines are broadened by a Gaussian of 0.7 eV and a Lorentzian of 0.4 eV. The hole's lifetime isn't included, and would blur a heavy element's edge much more.

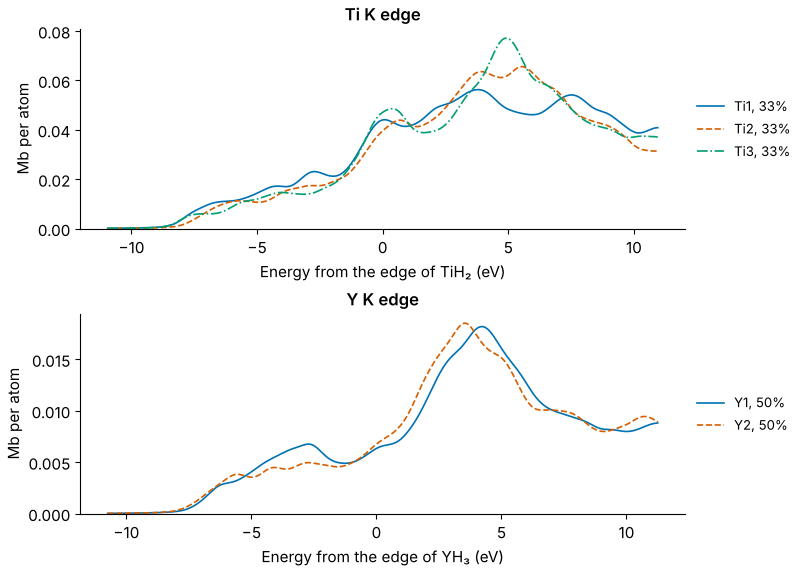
The K edges of single sites of Y2Ti3Pb3H30 (S15), each with the share of the element's atoms that it stands for.

## Wall times

Each is the whole time from the start to the converged result. Like runs can differ several times over from one machine to another.

```
VASP, r²SCAN, ground state, a hole in Ti1's 1s and its K edge, Y2Ti3Pb3H30 (S15), 190 atoms, 450 eV, 4×4×1 k-points, then 1500 bands on 5×5×1: 94.9 min on 60 virtual CPU cores (AMD EPYC)
VASP, r²SCAN, ground state, a hole in Ti2's 1s and its K edge, Y2Ti3Pb3H30 (S15), 190 atoms, 450 eV, 4×4×1 k-points, then 1500 bands on 5×5×1: 92.1 min on 60 virtual CPU cores (Intel(R) Xeon(R) Processor)
VASP, r²SCAN, ground state, a hole in Ti3's 1s and its K edge, Y2Ti3Pb3H30 (S15), 190 atoms, 450 eV, 4×4×1 k-points, then 1500 bands on 5×5×1: 60.8 min on 60 virtual CPU cores (AMD EPYC)
VASP, r²SCAN, ground state, a hole in Y1's 1s and its K edge, Y2Ti3Pb3H30 (S15), 190 atoms, 450 eV, 4×4×1 k-points, then 1500 bands on 5×5×1: 115.2 min on 60 virtual CPU cores (AMD EPYC)
VASP, r²SCAN, ground state, a hole in Y2's 1s and its K edge, Y2Ti3Pb3H30 (S15), 190 atoms, 450 eV, 4×4×1 k-points, then 1500 bands on 5×5×1: 116.5 min on 60 virtual CPU cores (Intel(R) Xeon(R) Processor)
VASP, r²SCAN, ground state, a hole in Ti1's 1s and its K edge, TiH2, 81 atoms, 450 eV, 4×4×4 k-points, then 540 bands on 5×5×5: 7.0 min on 60 virtual CPU cores (AMD EPYC)
VASP, r²SCAN, ground state, a hole in Y1's 1s and its K edge, YH3, 72 atoms, 450 eV, 3×3×3 k-points, then 512 bands on 3×3×3: 6.0 min on 16 virtual CPU cores (AMD EPYC)
```
